# Growing a film: the amorphous limit and substrates: CuBPbBr7, polymorph S4

The nominal charges in CuBPbBr7 are Cu +2, B +3, Pb +2 and Br -1.

Five copies of S1, of 100 atoms each, were melted in the learned potential at 1200 K, which is superheated and no melting point, and held there for 8 ps. Each liquid was relaxed as it stood, and also cooled from 900 to 240 K at 20.6 K/ps and then relaxed.

To melt it, the crystal was expanded and heated in steps. The slowest element's mean square displacement in each step, as the median of the five, and then in each held liquid over its second half:
```
1200 K  4.26 Å²
in the liquids: 5.0 3.3 6.0 3.5 8.4 Å²
```

Energies in meV/atom at 0 K. Strongest Bragg peak (S1 has 0.67; above 0.5 not counted as a glass). Share of the nominal anions bonded to another one.
```
melt  quench   E - E(S1)  V/V(S1)  Bragg peak  paired anions
   1  at once      +68.8     1.08        0.15           0.11
   2  at once      +63.0     1.11        0.18           0.13
   3  at once      +62.8     1.09        0.17           0.10
   4  at once      +71.4     1.10        0.36           0.16
   5  at once      +76.3     1.14        0.14           0.14
   1  cooled       +56.0     1.12        0.17           0.11
   2  cooled       +55.6     1.09        0.13           0.11
   3  cooled       +58.3     1.11        0.13           0.14
   4  cooled       +57.8     1.11        0.24           0.13
   5  cooled       +48.4     1.06        0.24           0.13
at once: 5 glasses, lowest +62.8, mean +68.5, standard deviation 5.7
cooled: 5 glasses, lowest +48.4, mean +55.2, standard deviation 4.0
```

The samples are small and were cooled in picoseconds, so a real amorphous film would lie lower, and the limit is an upper bound. The standard deviation is between melts, and leaves out the error of the potential. Only lattices were compared, with nothing calculated of the interface or of reactions at it. Matches in large cells often arise by chance. The glasses have more bonds between anions than the crystal, so they aren't quite the same compound in another arrangement.

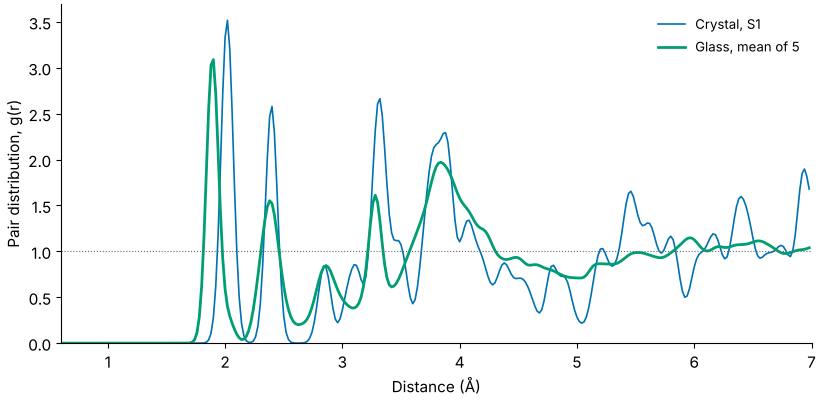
The pair distribution of all atoms in S1 and in the cooled glasses, broadened by 0.05 Å.

Each close polymorph's matches follow. Planes are indexed in the conventional cell on the first line, and a positive strain stretches the film.

```
S4: P1, a b c 4.273 18.612 24.183, angles 103.8 91.2 92.2, from DFT
substrate  face        film plane  cells, film:substrate  area (Å²)  film's strains (%)
MgO        (0 0 1)     (0 1 -1)                     1:13      113.9  +2.40 -2.62
BaF2       (1 1 1)     (0 1 -1)                      1:7      115.2  +2.80 -1.89
Cu         (1 1 1)     (0 1 -1)                     1:21      115.3  +2.82 -1.87
substrates that match: 3 of 29
```

```
S41: P1, a b c 4.216 6.100 23.749, angles 84.0 87.4 84.8, from DFT
substrate  face        film plane  cells, film:substrate  area (Å²)  film's strains (%)
InP        (1 1 1)     (0 1 -1)                      1:7      105.0  +1.01 -1.64
MgO        (0 0 1)     (0 1 2)                      1:12      105.2  -0.70 -1.65
substrates that match: 2 of 29
```

```
S13: P-1, a b c 4.203 6.122 23.819, angles 93.1 94.2 96.3, from DFT
substrate  face        film plane  cells, film:substrate  area (Å²)  film's strains (%)
InP        (0 0 1)     (0 1 1)                       1:6      104.0  +1.96 -2.51
MgO        (0 0 1)     (0 1 1)                      1:12      105.2  +2.55 -1.94
substrates that match: 2 of 29
```

```
S11: P-1, a b c 4.210 6.123 23.704, angles 93.7 90.0 96.3, from DFT
substrate  face        film plane  cells, film:substrate  area (Å²)  film's strains (%)
MgO        (1 1 0)     (0 1 0)                       1:8       99.2  -0.09 -0.55
InP        (1 1 0)     (0 1 0)                       1:4       98.0  -0.66 -1.12
substrates that match: 2 of 29
```

```
S8: P1, a b c 4.211 6.129 23.800, angles 85.9 85.8 83.6, from DFT
substrate  face        film plane  cells, film:substrate  area (Å²)  film's strains (%)
InP        (1 1 1)     (0 1 -1)                      1:7      105.0  +1.55 -1.29
MgO        (0 0 1)     (0 1 -2)                     1:13      113.9  +1.24 -2.35
substrates that match: 2 of 29
```

```
S9: P1, a b c 4.202 6.121 23.797, angles 89.8 85.5 83.7, from DFT
substrate  face        film plane  cells, film:substrate  area (Å²)  film's strains (%)
MgO        (1 1 0)     (0 1 2)                       1:9      111.5  +0.68 -1.31
substrates that match: 1 of 29
```

```
S5: P1, a b c 4.263 18.614 24.113, angles 103.1 91.8 92.4, from DFT
substrate  face        film plane  cells, film:substrate  area (Å²)  film's strains (%)
MgO        (0 0 1)     (0 1 -1)                     1:13      113.9  +1.61 -2.15
BaF2       (1 1 1)     (0 1 -1)                      1:7      115.2  +2.59 -1.97
Cu         (1 1 1)     (0 1 -1)                     1:21      115.3  +2.61 -1.95
substrates that match: 3 of 29
```

```
S7: P-1, a b c 4.202 6.122 23.732, angles 89.7 88.5 83.6, from DFT
substrate  face        film plane  cells, film:substrate  area (Å²)  film's strains (%)
MgO        (1 1 0)     (0 1 0)                       1:8       99.2  +1.05 -1.57
InP        (0 0 1)     (0 1 1)                       1:6      104.0  +2.02 -0.94
substrates that match: 2 of 29
```

```
S6: P-1, a b c 4.204 6.126 23.842, angles 97.1 92.7 96.4, from DFT
substrate  face        film plane  cells, film:substrate  area (Å²)  film's strains (%)
InP        (1 1 1)     (0 1 -2)                      1:7      105.0  +0.22 -1.47
MgO        (0 0 1)     (0 1 1)                      1:12      105.2  +0.30 -1.54
substrates that match: 2 of 29
```

```
S50: P1, a b c 4.185 12.341 23.792, angles 86.4 87.7 83.4, from DFT
substrate  face        film plane  cells, film:substrate  area (Å²)  film's strains (%)
Pt         (1 1 1)     (0 0 1)                      2:15      100.2  -0.43 -1.89
MgO        (1 1 0)     (0 1 0)                       1:8       99.2  +1.90 -2.20
CaF2       (0 0 1)     (0 0 1)                       2:7      102.5  +2.50 -2.51
InP        (1 1 0)     (0 1 0)                       1:4       98.0  +1.31 -2.76
Si         (0 0 1)     (0 0 1)                       2:7      103.4  +2.91 -2.12
AlN        (0 0 0 1)   (0 0 1)                      2:12      100.0  +0.37 -2.95
substrates that match: 7 of 29, the first 6 shown
```

```
S3: P-1, a b c 6.416 9.611 10.359, angles 98.7 102.6 108.9, from DFT
substrate  face        film plane  cells, film:substrate  area (Å²)  film's strains (%)
KCl        (0 0 1)     (0 0 1)                       1:3       58.2  +2.81 -2.95
MgO        (1 1 0)     (1 0 0)                       1:8       99.2  +2.40 -1.62
LiF        (0 0 1)     (0 1 1)                      1:12       94.9  +0.53 -2.75
MgF2       (1 1 0)     (0 0 1)                       2:6      118.1  +1.49 -0.27
TiO2       (1 1 0)     (0 0 1)                       2:6      114.8  +1.10 -2.74
substrates that match: 5 of 29
```

```
S1: P-1, a b c 6.965 9.154 10.152, angles 96.3 94.2 111.7, from DFT
substrate  face        film plane  cells, film:substrate  area (Å²)  film's strains (%)
Al2O3      (1 1 -2 0)  (0 1 0)                       1:2       71.1  +1.87 -1.05
substrates that match: 1 of 29
```

```
S2: P-1, a b c 6.976 9.175 30.548, angles 97.1 91.4 112.1, from DFT
substrates that match: 0 of 29
```

Those substrates' conventional cells, in Å, as relaxed in r²SCAN+rVV10:
```
MgO      Fm-3m     4.187 4.187 4.187
BaF2     Fm-3m     6.166 6.166 6.166
Cu       Fm-3m     3.561 3.561 3.561
InP      F-43m     5.887 5.887 5.887
Pt       Fm-3m     3.929 3.929 3.929
CaF2     Fm-3m     5.413 5.413 5.413
Si       Fd-3m     5.434 5.434 5.434
AlN      P6_3mc    3.101 3.101 4.969
KCl      Fm-3m     6.230 6.230 6.230
LiF      Fm-3m     3.977 3.977 3.977
MgF2     P4_2/mnm  4.595 4.595 3.030
TiO2     P4_2/mnm  4.583 4.583 2.951
Al2O3    R-3c      4.750 4.750 12.962
```
